# Raman spectrum: Na2Li3In2Cu3Ag2Sn4S2O12, polymorph F1

The nominal charges in Na2Li3In2Cu3Ag2Sn4S2O12 are Na +1, Li +1, In +1, Cu +1, Ag +1, Sn +4, S -2 and O -2.

The state of this polymorph that was run is F1-1.

## The Raman tensors

A vibration scatters light if it changes the polarisability. The modes are from r²SCAN+rVV10. Each allowed mode was frozen in, by 0.03 Å for the atom that moves most and in both senses, and ε∞ was calculated for both in r²SCAN, in our DFT code, on a mesh of 5×3×3 k-points. That was only the starting mesh: at a gap of 0.69 eV our DFT code was left to choose the final one, which needn't settle ε∞ itself, and a finer start needn't end on a finer mesh. The slope of the polarisability is V/4π times that of ε∞, and was averaged over the symmetry. This took the place of third-order perturbation theory, whose bound on its own error was 111% of the largest entry, and so over the 25% that is accepted.

Our DFT code returned these values of ε∞, as xx, yy, zz, yz, xz and xy, with the normal coordinate Q in Å √amu:

| cm⁻¹ | Symmetry | Q | At +Q | At −Q |
| --- | --- | --- | --- | --- |
| 38.1 | A | 0.4767 | 9.135036 4.791573 5.204742 -0.065577 -0.212570 -0.129031 | 9.113043 4.786480 5.216403 -0.044748 -0.208056 -0.139497 |
| 54.7 | A | 0.5283 | 9.104796 4.790663 5.209783 -0.055431 -0.207909 -0.131290 | 9.143957 4.787033 5.210973 -0.055155 -0.212487 -0.137527 |
| 56.5 | A | 0.3562 | 9.156534 4.787639 5.214019 -0.057629 -0.213529 -0.134825 | 9.091125 4.790020 5.206586 -0.052919 -0.206875 -0.133990 |
| 61.0 | A | 0.4753 | 9.107417 4.790977 5.211085 -0.057238 -0.213781 -0.132106 | 9.141025 4.786798 5.210073 -0.053252 -0.206852 -0.136806 |
| 68.3 | A | 0.5290 | 9.116017 4.788731 5.219644 -0.045686 -0.214479 -0.131917 | 9.137977 4.790130 5.202027 -0.064644 -0.206754 -0.136393 |
| 77.0 | A | 0.5824 | 9.055076 4.787607 5.205561 -0.056326 -0.195007 -0.138292 | 9.194283 4.790862 5.215497 -0.054607 -0.225862 -0.129418 |
| 80.1 | A | 0.3824 | 9.029598 4.783593 5.200446 -0.050313 -0.206333 -0.132460 | 9.219808 4.794480 5.220162 -0.060372 -0.214322 -0.136170 |
| 84.2 | A | 0.4814 | 9.119784 4.794634 5.201292 -0.054726 -0.208118 -0.136716 | 9.129680 4.783522 5.220412 -0.055774 -0.212361 -0.132071 |
| 89.2 | A | 0.2733 | 9.118007 4.791195 5.209521 -0.051783 -0.213592 -0.130141 | 9.129173 4.786279 5.211034 -0.058741 -0.206702 -0.138676 |
| 91.0 | A | 0.7106 | 9.158625 4.788337 5.199368 -0.058064 -0.181551 -0.140301 | 9.096855 4.790018 5.222897 -0.052303 -0.239732 -0.127981 |
| 97.0 | A | 0.4455 | 9.187565 4.796474 5.218599 -0.062562 -0.193463 -0.137421 | 9.065889 4.781546 5.202872 -0.048018 -0.226760 -0.131398 |
| 97.9 | A | 0.7999 | 9.116925 4.791541 5.202055 -0.055343 -0.198599 -0.132882 | 9.131752 4.787285 5.221039 -0.054272 -0.222420 -0.135610 |
| 101.5 | A | 0.5345 | 9.076964 4.778130 5.206594 -0.060959 -0.209244 -0.136585 | 9.172262 4.800248 5.214671 -0.049271 -0.211375 -0.132097 |
| 104.0 | A | 0.3967 | 9.146908 4.790708 5.213052 -0.054388 -0.219509 -0.134135 | 9.101154 4.787438 5.208151 -0.055991 -0.201232 -0.134675 |
| 109.0 | A | 0.1937 | 9.097227 4.789500 5.210653 -0.054889 -0.209291 -0.133173 | 9.150382 4.788012 5.209946 -0.055608 -0.211412 -0.135700 |
| 119.3 | A | 0.5591 | 8.899079 4.781287 5.189845 -0.057728 -0.198640 -0.129557 | 9.374437 4.797444 5.232660 -0.052028 -0.223426 -0.139182 |
| 126.5 | A | 0.5560 | 9.217797 4.779601 5.213353 -0.055401 -0.205705 -0.134498 | 9.036602 4.798869 5.208408 -0.055137 -0.215817 -0.134361 |
| 131.0 | A | 0.3613 | 9.104498 4.791155 5.210107 -0.054767 -0.200978 -0.134935 | 9.143425 4.786861 5.211266 -0.055527 -0.219561 -0.133767 |
| 131.7 | A | 0.5848 | 9.239528 4.800949 5.224773 -0.067353 -0.202171 -0.134429 | 9.014251 4.779311 5.199631 -0.042493 -0.218406 -0.134096 |
| 135.1 | A | 0.7598 | 8.940592 4.795056 5.193145 -0.059068 -0.195830 -0.127536 | 9.329430 4.785701 5.230693 -0.051329 -0.227384 -0.140465 |
| 141.9 | A | 0.4592 | 9.184388 4.792543 5.218806 -0.048572 -0.228034 -0.137733 | 9.064235 4.786132 5.202716 -0.061996 -0.192933 -0.131074 |
| 143.1 | A | 0.2325 | 9.095678 4.787446 5.204390 -0.055315 -0.210460 -0.134475 | 9.151429 4.790068 5.216132 -0.055153 -0.210111 -0.134415 |
| 147.6 | A | 0.3156 | 9.080868 4.788811 5.213693 -0.054661 -0.205911 -0.130204 | 9.168566 4.788877 5.207067 -0.055799 -0.214998 -0.138747 |
| 152.2 | A | 0.4309 | 9.005142 4.777640 5.201303 -0.050364 -0.197260 -0.126389 | 9.256455 4.801538 5.221677 -0.060063 -0.224822 -0.143069 |
| 158.6 | A | 0.4404 | 9.135804 4.778438 5.194821 -0.044212 -0.207072 -0.139108 | 9.113967 4.800832 5.226806 -0.066710 -0.212706 -0.130008 |
| 165.0 | A | 0.4337 | 9.086959 4.795230 5.214191 -0.064212 -0.208493 -0.133036 | 9.179575 4.783475 5.208418 -0.046235 -0.212498 -0.135345 |
| 172.2 | A | 0.3839 | 9.126180 4.793720 5.217552 -0.057943 -0.205220 -0.128920 | 9.126600 4.784760 5.204013 -0.052515 -0.215616 -0.139699 |
| 181.9 | A | 0.3463 | 9.049397 4.782446 5.191663 -0.055533 -0.217111 -0.133931 | 9.200677 4.795443 5.229729 -0.054862 -0.202891 -0.134472 |
| 185.3 | A | 0.1657 | 9.058149 4.788191 5.198950 -0.055493 -0.206609 -0.132780 | 9.190728 4.789110 5.221819 -0.054985 -0.214075 -0.136247 |
| 189.3 | A | 0.1876 | 9.099147 4.783173 5.205807 -0.054953 -0.207953 -0.136698 | 9.147932 4.794397 5.214742 -0.055502 -0.212632 -0.132182 |
| 191.8 | A | 0.4506 | 9.313622 4.798703 5.233143 -0.055962 -0.221682 -0.127506 | 8.952862 4.779968 5.190529 -0.054685 -0.200021 -0.139961 |
| 200.2 | A | 0.2277 | 9.138253 4.790264 5.220650 -0.057169 -0.217769 -0.137629 | 9.110615 4.787403 5.200562 -0.053309 -0.202977 -0.131254 |
| 205.5 | A | 0.2593 | 9.137502 4.788725 5.206690 -0.053657 -0.207104 -0.135969 | 9.109236 4.788551 5.213867 -0.056727 -0.213454 -0.133038 |
| 206.3 | A | 0.3385 | 9.095240 4.784096 5.198860 -0.057847 -0.200167 -0.135273 | 9.154851 4.794414 5.222798 -0.052373 -0.220351 -0.133360 |
| 210.5 | A | 0.2595 | 9.147823 4.791601 5.218773 -0.058070 -0.215966 -0.134454 | 9.100094 4.786114 5.202121 -0.052328 -0.204786 -0.134431 |
| 221.0 | A | 0.3481 | 9.093552 4.790751 5.206304 -0.057017 -0.218872 -0.138541 | 9.158285 4.788338 5.215744 -0.053100 -0.202218 -0.129901 |
| 224.1 | A | 0.2773 | 9.089242 4.784221 5.200678 -0.051809 -0.199073 -0.135540 | 9.160748 4.794275 5.221317 -0.058351 -0.222341 -0.133403 |
| 226.1 | A | 0.2673 | 9.138765 4.793090 5.205023 -0.058020 -0.206694 -0.131138 | 9.110295 4.785420 5.216378 -0.051973 -0.213834 -0.137950 |
| 235.9 | A | 0.3230 | 9.121691 4.784421 5.208833 -0.057377 -0.213610 -0.147961 | 9.128507 4.793938 5.213053 -0.052683 -0.206295 -0.121170 |
| 244.7 | A | 0.3377 | 9.190031 4.790676 5.226650 -0.057855 -0.209648 -0.133351 | 9.060971 4.788528 5.195668 -0.052670 -0.211143 -0.135338 |
| 247.5 | A | 0.3201 | 9.163099 4.780400 5.210515 -0.062346 -0.200028 -0.138761 | 9.087906 4.798991 5.212265 -0.048022 -0.221366 -0.130176 |
| 252.6 | A | 0.4729 | 9.150589 4.788224 5.220147 -0.057976 -0.212038 -0.133483 | 9.100878 4.792972 5.204114 -0.051715 -0.209291 -0.135662 |
| 259.1 | A | 0.2830 | 9.153890 4.797825 5.230998 -0.057526 -0.208931 -0.131260 | 9.094499 4.780969 5.191046 -0.052889 -0.211691 -0.137588 |
| 268.7 | A | 0.2480 | 9.146006 4.790000 5.217261 -0.051854 -0.216540 -0.132465 | 9.103059 4.788858 5.204197 -0.058670 -0.204108 -0.136411 |
| 274.0 | A | 0.2399 | 9.100767 4.788599 5.203595 -0.051820 -0.215543 -0.133983 | 9.148062 4.790044 5.218257 -0.058548 -0.205182 -0.134955 |
| 281.6 | A | 0.1103 | 9.138575 4.796101 5.222294 -0.056437 -0.213802 -0.133500 | 9.109053 4.781583 5.198666 -0.054177 -0.206862 -0.135324 |
| 291.4 | A | 0.2219 | 9.141813 4.789387 5.206410 -0.052580 -0.207456 -0.137721 | 9.106636 4.789132 5.215552 -0.057588 -0.213333 -0.131184 |
| 300.7 | A | 0.2171 | 9.125713 4.789213 5.206250 -0.042962 -0.220107 -0.133442 | 9.127362 4.789628 5.216920 -0.067502 -0.200166 -0.135500 |
| 307.7 | A | 0.2360 | 9.163841 4.800659 5.224665 -0.056926 -0.208329 -0.136523 | 9.086664 4.778218 5.198099 -0.053180 -0.212555 -0.132298 |
| 312.8 | A | 0.1820 | 9.118790 4.795134 5.211156 -0.057147 -0.208120 -0.134827 | 9.129150 4.783050 5.210141 -0.053303 -0.212548 -0.134007 |
| 325.7 | A | 0.2392 | 9.105704 4.798506 5.215379 -0.057068 -0.217074 -0.134236 | 9.142980 4.780592 5.206618 -0.053061 -0.203748 -0.134904 |
| 326.6 | A | 0.2334 | 9.137999 4.795606 5.219392 -0.053454 -0.208352 -0.137297 | 9.111164 4.783123 5.202845 -0.056429 -0.212086 -0.131738 |
| 334.8 | A | 0.1828 | 9.128929 4.791232 5.214754 -0.054244 -0.210636 -0.136156 | 9.118846 4.786651 5.206458 -0.056206 -0.210072 -0.132594 |
| 344.3 | A | 0.2140 | 9.076142 4.781966 5.212050 -0.050218 -0.218356 -0.131333 | 9.172205 4.797039 5.210131 -0.059839 -0.202654 -0.137630 |
| 357.3 | A | 0.2989 | 9.134781 4.784826 5.210026 -0.054555 -0.203776 -0.137382 | 9.117953 4.795979 5.213101 -0.055509 -0.217219 -0.131183 |
| 376.9 | A | 0.1006 | 9.117541 4.787343 5.206340 -0.056317 -0.209077 -0.134811 | 9.129489 4.790238 5.214304 -0.054213 -0.211473 -0.134076 |
| 383.3 | A | 0.2682 | 9.143375 4.792860 5.233993 -0.044668 -0.222141 -0.133617 | 9.107262 4.788086 5.191703 -0.064224 -0.199629 -0.135571 |
| 407.3 | A | 0.2134 | 9.117934 4.794073 5.221889 -0.053789 -0.213240 -0.132536 | 9.131207 4.784760 5.200059 -0.056430 -0.207431 -0.136383 |
| 420.9 | A | 0.1801 | 9.113053 4.786541 5.212849 -0.053854 -0.216856 -0.134566 | 9.135298 4.791834 5.208530 -0.056651 -0.203763 -0.134407 |
| 425.1 | A | 0.2122 | 9.169083 4.788371 5.210339 -0.056292 -0.208621 -0.136286 | 9.081035 4.789247 5.210507 -0.054328 -0.212188 -0.132520 |
| 436.3 | A | 0.2823 | 9.094827 4.789261 5.210700 -0.056651 -0.197558 -0.135430 | 9.157921 4.789055 5.210779 -0.053663 -0.223531 -0.133400 |
| 441.7 | A | 0.2021 | 9.105435 4.787511 5.204014 -0.057829 -0.209782 -0.132253 | 9.144290 4.790846 5.218062 -0.052323 -0.210891 -0.136525 |
| 448.8 | A | 0.1967 | 9.097072 4.792623 5.207154 -0.054822 -0.203041 -0.135310 | 9.152728 4.785974 5.214426 -0.055592 -0.217878 -0.133516 |
| 453.4 | A | 0.1408 | 9.119696 4.788374 5.211774 -0.052916 -0.211464 -0.135544 | 9.127690 4.789275 5.209078 -0.057487 -0.209081 -0.133313 |
| 459.7 | A | 0.1349 | 9.119985 4.783408 5.208866 -0.055949 -0.210700 -0.133825 | 9.127594 4.794521 5.211919 -0.054613 -0.210029 -0.135025 |
| 464.5 | A | 0.1412 | 9.135464 4.795769 5.211455 -0.054935 -0.208558 -0.133915 | 9.112951 4.782119 5.209642 -0.055502 -0.212088 -0.134946 |
| 469.9 | A | 0.2043 | 9.111462 4.803780 5.225351 -0.055011 -0.212932 -0.134611 | 9.139097 4.775310 5.196896 -0.055337 -0.208059 -0.134206 |
| 471.8 | A | 0.2449 | 9.139765 4.785079 5.214091 -0.051789 -0.201418 -0.141147 | 9.111753 4.794707 5.208607 -0.058205 -0.219043 -0.127603 |
| 478.4 | A | 0.2515 | 9.094547 4.786281 5.212034 -0.058174 -0.201360 -0.133579 | 9.158627 4.794771 5.211379 -0.051886 -0.219734 -0.135139 |
| 502.6 | A | 0.2533 | 9.076994 4.796614 5.196850 -0.056486 -0.198380 -0.136373 | 9.176316 4.783455 5.227448 -0.053400 -0.223512 -0.132190 |
| 506.5 | A | 0.1803 | 9.071420 4.774950 5.195615 -0.056654 -0.200149 -0.136614 | 9.179559 4.804553 5.226914 -0.053814 -0.221450 -0.131895 |
| 509.5 | A | 0.2488 | 9.127607 4.800038 5.208255 -0.054665 -0.218789 -0.138218 | 9.121269 4.779419 5.214038 -0.055739 -0.201463 -0.130504 |
| 511.6 | A | 0.2460 | 9.114831 4.787432 5.214033 -0.053372 -0.201325 -0.137264 | 9.136299 4.791381 5.208273 -0.056896 -0.219667 -0.131467 |
| 526.8 | A | 0.1912 | 9.156494 4.796678 5.209209 -0.054723 -0.208725 -0.135841 | 9.092644 4.781862 5.211768 -0.055805 -0.211943 -0.132939 |
| 529.4 | A | 0.2945 | 9.154519 4.809037 5.226121 -0.057658 -0.224086 -0.125316 | 9.101080 4.771571 5.198884 -0.052661 -0.197674 -0.143068 |
| 538.0 | A | 0.2539 | 9.111325 4.785830 5.202651 -0.051284 -0.192857 -0.135630 | 9.140640 4.794008 5.221119 -0.058953 -0.228993 -0.133076 |
| 540.4 | A | 0.1798 | 9.113789 4.790881 5.211905 -0.059110 -0.209898 -0.134391 | 9.135210 4.787374 5.209632 -0.051436 -0.210835 -0.134517 |
| 558.6 | A | 0.2856 | 9.162933 4.801400 5.228471 -0.048993 -0.212569 -0.130631 | 9.090336 4.780229 5.196254 -0.061042 -0.208997 -0.137760 |
| 564.2 | A | 0.2759 | 9.203617 4.838867 5.269495 -0.042983 -0.238127 -0.135475 | 9.057858 4.747839 5.163763 -0.064801 -0.189110 -0.133407 |
| 571.6 | A | 0.2204 | 9.161647 4.820823 5.246919 -0.053741 -0.225942 -0.135654 | 9.094746 4.763856 5.179754 -0.055918 -0.196963 -0.134326 |
| 597.5 | A | 0.2348 | 9.152995 4.817918 5.246343 -0.043927 -0.219119 -0.134571 | 9.100756 4.765430 5.181593 -0.064274 -0.203601 -0.134393 |
| 604.5 | A | 0.2453 | 9.150083 4.785892 5.213403 -0.053449 -0.215060 -0.136750 | 9.101036 4.796139 5.210321 -0.056336 -0.205797 -0.132233 |
| 617.3 | A | 0.2742 | 9.117709 4.774775 5.203892 -0.057231 -0.219788 -0.131170 | 9.138163 4.809713 5.221837 -0.052639 -0.201625 -0.139453 |
| 620.8 | A | 0.1742 | 9.111426 4.768241 5.185729 -0.059872 -0.208278 -0.135463 | 9.138890 4.812773 5.238196 -0.049644 -0.212972 -0.133251 |
| 630.1 | A | 0.2744 | 9.169960 4.827022 5.225365 -0.061434 -0.223166 -0.130741 | 9.089423 4.767356 5.203163 -0.048381 -0.199621 -0.136602 |
| 645.0 | A | 0.1747 | 9.113087 4.785716 5.199999 -0.055227 -0.208273 -0.137156 | 9.137831 4.795429 5.224320 -0.054371 -0.213423 -0.131627 |
| 656.4 | A | 0.2264 | 9.116404 4.783481 5.200401 -0.058516 -0.203199 -0.132439 | 9.139364 4.801979 5.230024 -0.048840 -0.220242 -0.136809 |

The mean of a mode's two senses misses the relaxed cell's ε∞ by up to 0.045, mostly because these runs sample the k-points differently. What the two senses share cancels in their difference.

So the Raman tensors, in Å²/√amu, are as follows, with one for each partner of a degenerate mode.

| cm⁻¹ | Symmetry | xx | yy | zz | yz | xz | xy |
| --- | --- | --- | --- | --- | --- | --- | --- |
| 38.1 | A | 0.775 | 0.180 | -0.411 | -0.734 | -0.159 | 0.369 |
| 54.7 | A | -1.246 | 0.115 | -0.038 | -0.009 | 0.146 | 0.198 |
| 56.5 | A | 3.085 | -0.112 | 0.351 | -0.222 | -0.314 | -0.039 |
| 61.0 | A | -1.188 | 0.148 | 0.036 | -0.141 | -0.245 | 0.166 |
| 68.3 | A | -0.698 | -0.044 | 0.560 | 0.602 | -0.245 | 0.142 |
| 77.0 | A | -4.017 | -0.094 | -0.287 | -0.050 | 0.890 | -0.256 |
| 80.1 | A | -8.358 | -0.478 | -0.866 | 0.442 | 0.351 | 0.163 |
| 84.2 | A | -0.345 | 0.388 | -0.667 | 0.037 | 0.148 | -0.162 |
| 89.2 | A | -0.687 | 0.302 | -0.093 | 0.428 | -0.424 | 0.525 |
| 91.0 | A | 1.461 | -0.040 | -0.556 | -0.136 | 1.376 | -0.291 |
| 97.0 | A | 4.590 | 0.563 | 0.593 | -0.549 | 1.256 | -0.227 |
| 97.9 | A | -0.311 | 0.089 | -0.399 | -0.022 | 0.500 | 0.057 |
| 101.5 | A | -2.996 | -0.695 | -0.254 | -0.367 | 0.067 | -0.141 |
| 104.0 | A | 1.938 | 0.139 | 0.208 | 0.068 | -0.774 | 0.023 |
| 109.0 | A | -4.611 | 0.129 | 0.061 | 0.062 | 0.184 | 0.219 |
| 119.3 | A | -14.288 | -0.486 | -1.287 | -0.171 | 0.745 | 0.289 |
| 126.5 | A | 5.476 | -0.582 | 0.149 | -0.008 | 0.306 | -0.004 |
| 131.0 | A | -1.811 | 0.200 | -0.054 | 0.035 | 0.864 | -0.054 |
| 131.7 | A | 6.473 | 0.622 | 0.722 | -0.714 | 0.466 | -0.010 |
| 135.1 | A | -8.599 | 0.207 | -0.830 | -0.171 | 0.698 | 0.286 |
| 141.9 | A | 4.397 | 0.235 | 0.589 | 0.491 | -1.284 | -0.244 |
| 143.1 | A | -4.030 | -0.190 | -0.849 | -0.012 | -0.025 | -0.004 |
| 147.6 | A | -4.669 | -0.004 | 0.353 | 0.061 | 0.484 | 0.455 |
| 152.2 | A | -9.800 | -0.932 | -0.794 | 0.378 | 1.075 | 0.650 |
| 158.6 | A | 0.833 | -0.854 | -1.220 | 0.858 | 0.215 | -0.347 |
| 165.0 | A | -3.589 | 0.455 | 0.224 | -0.697 | 0.155 | 0.089 |
| 172.2 | A | -0.018 | 0.392 | 0.593 | -0.238 | 0.455 | 0.472 |
| 181.9 | A | -7.341 | -0.631 | -1.847 | -0.033 | -0.690 | 0.026 |
| 185.3 | A | -13.445 | -0.093 | -2.319 | -0.052 | 0.757 | 0.352 |
| 189.3 | A | -4.369 | -1.005 | -0.800 | 0.049 | 0.419 | -0.404 |
| 191.8 | A | 13.454 | 0.699 | 1.589 | -0.048 | -0.808 | 0.464 |
| 200.2 | A | 2.040 | 0.211 | 1.483 | -0.285 | -1.092 | -0.471 |
| 205.5 | A | 1.832 | 0.011 | -0.465 | 0.199 | 0.411 | -0.190 |
| 206.3 | A | -2.959 | -0.512 | -1.188 | -0.272 | 1.002 | -0.095 |
| 210.5 | A | 3.091 | 0.355 | 1.078 | -0.372 | -0.724 | -0.001 |
| 221.0 | A | -3.124 | 0.116 | -0.456 | -0.189 | -0.804 | -0.417 |
| 224.1 | A | -4.334 | -0.609 | -1.251 | 0.396 | 1.410 | -0.130 |
| 226.1 | A | 1.790 | 0.482 | -0.714 | -0.380 | 0.449 | 0.428 |
| 235.9 | A | -0.355 | -0.495 | -0.220 | -0.244 | -0.381 | -1.394 |
| 244.7 | A | 6.422 | 0.107 | 1.542 | -0.258 | 0.074 | 0.099 |
| 247.5 | A | 3.947 | -0.976 | -0.092 | -0.752 | 1.120 | -0.451 |
| 252.6 | A | 1.767 | -0.169 | 0.570 | -0.222 | -0.098 | 0.077 |
| 259.1 | A | 3.527 | 1.001 | 2.372 | -0.275 | 0.164 | 0.376 |
| 268.7 | A | 2.909 | 0.077 | 0.885 | 0.462 | -0.842 | 0.267 |
| 274.0 | A | -3.313 | -0.101 | -1.027 | 0.471 | -0.726 | 0.068 |
| 281.6 | A | 4.496 | 2.211 | 3.598 | -0.344 | -1.057 | 0.278 |
| 291.4 | A | 2.664 | 0.019 | -0.692 | 0.379 | 0.445 | -0.495 |
| 300.7 | A | -0.128 | -0.032 | -0.826 | 1.899 | -1.543 | 0.159 |
| 307.7 | A | 5.494 | 1.598 | 1.891 | -0.267 | 0.301 | -0.301 |
| 312.8 | A | -0.956 | 1.116 | 0.094 | -0.355 | 0.409 | -0.076 |
| 325.7 | A | -2.618 | 1.258 | 0.615 | -0.281 | -0.936 | 0.047 |
| 326.6 | A | 1.932 | 0.899 | 1.191 | 0.214 | 0.269 | -0.400 |
| 334.8 | A | 0.927 | 0.421 | 0.763 | 0.180 | -0.052 | -0.327 |
| 344.3 | A | -7.544 | -1.184 | 0.151 | 0.756 | -1.233 | 0.495 |
| 357.3 | A | 0.946 | -0.627 | -0.173 | 0.054 | 0.756 | -0.348 |
| 376.9 | A | -1.995 | -0.483 | -1.330 | -0.351 | 0.400 | -0.123 |
| 383.3 | A | 2.262 | 0.299 | 2.649 | 1.225 | -1.410 | 0.122 |
| 407.3 | A | -1.045 | 0.733 | 1.719 | 0.208 | -0.457 | 0.303 |
| 420.9 | A | -2.075 | -0.494 | 0.403 | 0.261 | -1.221 | -0.015 |
| 425.1 | A | 6.973 | -0.069 | -0.013 | -0.156 | 0.282 | -0.298 |
| 436.3 | A | -3.756 | 0.012 | -0.005 | -0.178 | 1.546 | -0.121 |
| 441.7 | A | -3.231 | -0.277 | -1.168 | -0.458 | 0.092 | 0.355 |
| 448.8 | A | -4.755 | 0.568 | -0.621 | 0.066 | 1.268 | -0.153 |
| 453.4 | A | -0.954 | -0.108 | 0.322 | 0.546 | -0.284 | -0.266 |
| 459.7 | A | -0.948 | -1.384 | -0.380 | -0.166 | -0.084 | 0.149 |
| 464.5 | A | 2.679 | 1.624 | 0.216 | 0.067 | 0.420 | 0.123 |
| 469.9 | A | -2.273 | 2.342 | 2.341 | 0.027 | -0.401 | -0.033 |
| 471.8 | A | 1.922 | -0.661 | 0.376 | 0.440 | 1.210 | -0.929 |
| 478.4 | A | -4.282 | -0.567 | 0.044 | -0.420 | 1.228 | 0.104 |
| 502.6 | A | -6.589 | 0.873 | -2.030 | -0.205 | 1.667 | -0.277 |
| 506.5 | A | -10.080 | -2.760 | -2.918 | -0.265 | 1.986 | -0.440 |
| 509.5 | A | 0.428 | 1.392 | -0.391 | 0.073 | -1.170 | -0.521 |
| 511.6 | A | -1.467 | -0.270 | 0.394 | 0.241 | 1.253 | -0.396 |
| 526.8 | A | 5.612 | 1.302 | -0.225 | 0.095 | 0.283 | -0.255 |
| 529.4 | A | 3.050 | 2.138 | 1.554 | -0.285 | -1.507 | 1.013 |
| 538.0 | A | -1.940 | -0.541 | -1.222 | 0.508 | 2.392 | -0.169 |
| 540.4 | A | -2.002 | 0.328 | 0.212 | -0.717 | 0.088 | 0.012 |
| 558.6 | A | 4.272 | 1.246 | 1.896 | 0.709 | -0.210 | 0.419 |
| 564.2 | A | 8.877 | 5.544 | 6.440 | 1.329 | -2.985 | -0.126 |
| 571.6 | A | 5.101 | 4.344 | 5.121 | 0.166 | -2.210 | -0.101 |
| 597.5 | A | 3.739 | 3.757 | 4.634 | 1.456 | -1.111 | -0.013 |
| 604.5 | A | 3.359 | -0.702 | 0.211 | 0.198 | -0.634 | -0.309 |
| 617.3 | A | -1.254 | -2.141 | -1.100 | -0.281 | -1.113 | 0.508 |
| 620.8 | A | -2.650 | -4.297 | -5.062 | -0.987 | 0.453 | -0.213 |
| 630.1 | A | 4.931 | 3.653 | 1.359 | -0.799 | -1.442 | 0.359 |
| 645.0 | A | -2.380 | -0.934 | -2.339 | -0.082 | 0.495 | -0.532 |
| 656.4 | A | -1.704 | -1.373 | -2.199 | -0.718 | 1.265 | 0.324 |

## The lines of a powder

A powder sees only a tensor's mean a and its anisotropy γ, summed in squares over any partners. The activity, here for each primitive cell, is 45a² + 7γ², and the depolarisation ratio is 3γ²/(45a² + 4γ²), which is 0.75 unless the mode keeps the whole symmetry. For the strongest line, at 119 cm⁻¹ (A), a² = 28.6595 and γ² = 182.0885 Å⁴/amu, so 45a² + 7γ² = 2564.30. A line's area is the activity times (ν₀ − ν)⁴ (n + 1)/ν, where ν₀ is the laser's 18,797 cm⁻¹ and n is the mode's occupation, here 1.295 at 300 K. These modes include polar ones. Light that is sent straight back makes a wave along its own path, whose field mixes those modes and moves some of their scattering to other frequencies. So the waves were found for 300 directions, and each one's scattering was shared among the modes that it is made of, with a weight of 1/(1 + (Δ/15 cm⁻¹)⁴) for its distance Δ from each. That usually lowers a polar line's activity, and mixing can raise it. The depolarisation ratios are those of the plain tensors. For this line the activity that is seen becomes 2542.45. As the share of the light that is sent straight back, this line's is 8226 × 10⁻⁹ per cm and steradian.

| cm⁻¹ | Symmetry | a² | γ² | Activity (Å⁴/amu) | Activity seen | Depolarisation | Area (strongest = 100) | Kinetic energy and motion |
| --- | --- | --- | --- | --- | --- | --- | --- | --- |
| 38.1 | A | 0.0329 | 3.16 | 23.6 | 22.2 | 0.67 | 7.3 | Ag 48%, In 23% |
| 54.7 | A | 0.152 | 1.85 | 19.8 | 36.1 | 0.39 | 5.9 | Ag 50%, Sn 21% |
| 56.5 | A | 1.23 | 9.41 | 121 | 114 | 0.30 | 17.7 | Cu 54%, Ag 27% |
| 61.0 | A | 0.112 | 1.97 | 18.8 | 20.7 | 0.46 | 2.8 | Cu 36%, Ag 30%, Sn 15% |
| 68.3 | A | 0.0037 | 2.52 | 17.8 | 16.6 | 0.74 | 1.8 | Ag 51%, Cu 21% |
| 77.0 | A | 2.15 | 17.3 | 217 | 212 | 0.31 | 18.4 | Cu 33%, Ag 27%, In 19% |
| 80.1 | A | 10.5 | 60.2 | 892 | 835 | 0.25 | 67.4 | Cu 58%, Ag 17% |
| 84.2 | A | 0.0434 | 1.03 | 9.14 | 27.7 | 0.51 | 2.0 | In 26%, Cu 24% |
| 89.2 | A | 0.0253 | 2.66 | 19.7 | 17.9 | 0.68 | 1.2 | Na 30%, Ag 20%, Cu 18% |
| 91.0 | A | 0.0830 | 9.28 | 68.7 | 81.2 | 0.68 | 5.2 | Cu 26%, Ag 21%, In 19% |
| 97.0 | A | 3.67 | 21.9 | 318 | 283 | 0.26 | 16.1 | In 31%, Cu 19%, Ag 16% |
| 97.9 | A | 0.0428 | 0.966 | 8.69 | 12.9 | 0.50 | 0.7 | Sn 43%, Cu 16% |
| 101.5 | A | 1.73 | 6.98 | 127 | 113 | 0.20 | 5.9 | Sn 27%, In 21% |
| 104.0 | A | 0.580 | 4.93 | 60.6 | 82.6 | 0.32 | 4.2 | Sn 35%, In 21%, Na 19% |
| 109.0 | A | 2.17 | 22.4 | 255 | 291 | 0.36 | 13.4 | Na 57% |
| 119.3 | A | 28.7 | 182 | 2564 | 2542 | 0.27 | 100.0 | Cu 34%, Ag 21%, In 16% |
| 126.5 | A | 2.83 | 33.1 | 359 | 370 | 0.38 | 13.1 | Cu 30%, Sn 26%, Ag 18% |
| 131.0 | A | 0.308 | 5.85 | 54.8 | 74.4 | 0.47 | 2.5 | In 44%, Na 17%, Sn 16% |
| 131.7 | A | 6.79 | 35.8 | 556 | 460 | 0.24 | 15.2 | Cu 28%, In 22%, Sn 19% |
| 135.1 | A | 9.45 | 71.3 | 924 | 899 | 0.30 | 28.4 | Sn 35%, Cu 23% |
| 141.9 | A | 3.03 | 21.8 | 289 | 272 | 0.29 | 7.9 | Cu 30%, Sn 29%, In 17% |
| 143.1 | A | 2.85 | 12.7 | 217 | 299 | 0.21 | 8.6 | Na 40%, In 23%, Sn 20% |
| 147.6 | A | 2.07 | 24.9 | 268 | 311 | 0.39 | 8.5 | Sn 28%, Na 23%, In 16% |
| 152.2 | A | 14.8 | 85.0 | 1259 | 1314 | 0.25 | 33.8 | Cu 26%, In 20%, S 19% |
| 158.6 | A | 0.171 | 6.31 | 51.9 | 82.6 | 0.57 | 2.0 | Cu 35%, Sn 17% |
| 165.0 | A | 0.941 | 17.0 | 161 | 118 | 0.46 | 2.6 | Cu 29%, Sn 27%, S 17% |
| 172.2 | A | 0.104 | 1.75 | 16.9 | 33.4 | 0.45 | 0.7 | Sn 32%, Cu 24% |
| 181.9 | A | 10.7 | 39.8 | 761 | 1051 | 0.19 | 20.0 | S 31%, Cu 25%, Ag 19% |
| 185.3 | A | 27.9 | 156 | 2346 | 1574 | 0.25 | 29.1 | Li 31% |
| 189.3 | A | 4.24 | 13.1 | 282 | 981 | 0.16 | 17.5 | Na 59% |
| 191.8 | A | 27.5 | 155 | 2322 | 1790 | 0.25 | 31.3 | Cu 28%, Ag 21%, S 21% |
| 200.2 | A | 1.55 | 7.12 | 120 | 137 | 0.22 | 2.2 | Sn 28%, Na 17%, Li 17% |
| 205.5 | A | 0.211 | 5.14 | 45.5 | 78.5 | 0.51 | 1.2 | Na 53% |
| 206.3 | A | 2.41 | 8.05 | 165 | 146 | 0.17 | 2.3 | Na 19%, Cu 19%, O 17% |
| 210.5 | A | 2.27 | 8.02 | 158 | 128 | 0.18 | 1.9 | Na 39%, Sn 30% |
| 221.0 | A | 1.33 | 11.5 | 141 | 188 | 0.33 | 2.6 | Sn 33%, O 28%, S 19% |
| 224.1 | A | 4.26 | 18.4 | 320 | 205 | 0.21 | 2.8 | O 40%, Na 16% |
| 226.1 | A | 0.270 | 6.29 | 56.2 | 101 | 0.51 | 1.4 | S 41%, O 28% |
| 235.9 | A | 0.127 | 6.50 | 51.2 | 71.3 | 0.61 | 0.9 | Cu 32%, S 28%, O 17% |
| 244.7 | A | 7.24 | 33.1 | 558 | 323 | 0.22 | 3.8 | Sn 31%, S 30%, O 21% |
| 247.5 | A | 0.921 | 26.7 | 229 | 277 | 0.54 | 3.2 | S 29%, O 26%, Sn 26% |
| 252.6 | A | 0.522 | 3.06 | 44.9 | 136 | 0.26 | 1.5 | Sn 69%, O 18% |
| 259.1 | A | 5.29 | 5.53 | 277 | 321 | 0.06 | 3.5 | O 44%, Sn 31% |
| 268.7 | A | 1.67 | 9.37 | 141 | 205 | 0.25 | 2.1 | O 58%, Sn 18% |
| 274.0 | A | 2.19 | 10.5 | 172 | 217 | 0.22 | 2.1 | O 50%, Sn 24% |
| 281.6 | A | 11.8 | 7.91 | 586 | 478 | 0.04 | 4.5 | Li 52%, S 19% |
| 291.4 | A | 0.440 | 11.1 | 97.8 | 109 | 0.52 | 1.0 | O 57%, Sn 25% |
| 300.7 | A | 0.108 | 18.6 | 135 | 138 | 0.70 | 1.2 | S 64%, Cu 20% |
| 307.7 | A | 8.97 | 14.9 | 508 | 403 | 0.10 | 3.3 | O 54%, S 20% |
| 312.8 | A | 0.0071 | 4.12 | 29.1 | 116 | 0.74 | 0.9 | O 53%, Li 28% |
| 325.7 | A | 0.0616 | 15.8 | 114 | 127 | 0.72 | 1.0 | O 65% |
| 326.6 | A | 1.80 | 1.69 | 92.7 | 135 | 0.06 | 1.0 | O 42%, S 19%, Li 19% |
| 334.8 | A | 0.495 | 0.627 | 26.7 | 103 | 0.08 | 0.8 | O 61%, Li 28% |
| 344.3 | A | 8.17 | 57.7 | 772 | 463 | 0.29 | 3.2 | O 76% |
| 357.3 | A | 0.0024 | 4.05 | 28.5 | 116 | 0.75 | 0.8 | O 64%, Sn 17% |
| 376.9 | A | 1.61 | 2.62 | 90.9 | 88.5 | 0.09 | 0.5 | Li 64%, O 29%; stretches Li–O |
| 383.3 | A | 3.02 | 15.3 | 243 | 251 | 0.23 | 1.5 | O 82% |
| 407.3 | A | 0.220 | 6.92 | 58.3 | 70.6 | 0.55 | 0.4 | O 88% |
| 420.9 | A | 0.521 | 9.40 | 89.3 | 107 | 0.46 | 0.6 | O 65%, Li 30% |
| 425.1 | A | 5.28 | 49.8 | 586 | 441 | 0.34 | 2.3 | O 85% |
| 436.3 | A | 1.56 | 21.4 | 220 | 284 | 0.41 | 1.4 | O 87% |
| 441.7 | A | 2.43 | 7.92 | 165 | 118 | 0.17 | 0.6 | O 75%, Li 20% |
| 448.8 | A | 2.57 | 28.3 | 314 | 233 | 0.37 | 1.1 | O 70%, Li 27% |
| 453.4 | A | 0.0608 | 2.61 | 21.0 | 31.2 | 0.59 | 0.1 | Li 56%, O 41%; stretches Li–O |
| 459.7 | A | 0.817 | 0.931 | 43.3 | 66.4 | 0.07 | 0.3 | O 51%, Li 42% |
| 464.5 | A | 2.27 | 5.17 | 138 | 149 | 0.13 | 0.7 | O 59%, Li 34% |
| 469.9 | A | 0.645 | 21.8 | 181 | 136 | 0.56 | 0.6 | O 69%, Li 21% |
| 471.8 | A | 0.298 | 12.6 | 102 | 144 | 0.59 | 0.6 | O 76%, Li 20% |
| 478.4 | A | 2.57 | 21.5 | 266 | 206 | 0.32 | 0.9 | O 78%, Li 18% |
| 502.6 | A | 6.67 | 51.1 | 658 | 484 | 0.30 | 2.0 | O 81% |
| 506.5 | A | 27.6 | 65.1 | 1697 | 893 | 0.13 | 3.6 | O 82% |
| 509.5 | A | 0.227 | 7.33 | 61.5 | 304 | 0.56 | 1.2 | O 77%, Li 15% |
| 511.6 | A | 0.200 | 8.02 | 65.2 | 113 | 0.59 | 0.5 | O 83% |
| 526.8 | A | 4.97 | 28.0 | 419 | 274 | 0.25 | 1.1 | O 67%, Li 27%; stretches Li–O |
| 529.4 | A | 5.05 | 11.8 | 310 | 282 | 0.13 | 1.1 | O 90% |
| 538.0 | A | 1.52 | 19.5 | 205 | 211 | 0.40 | 0.8 | O 87% |
| 540.4 | A | 0.238 | 6.74 | 57.9 | 189 | 0.54 | 0.7 | O 74%, Li 20% |
| 558.6 | A | 6.11 | 9.78 | 343 | 437 | 0.09 | 1.6 | O 88% |
| 564.2 | A | 48.4 | 41.0 | 2463 | 796 | 0.05 | 2.8 | O 78% |
| 571.6 | A | 23.6 | 15.3 | 1168 | 745 | 0.04 | 2.6 | O 92% |
| 597.5 | A | 16.3 | 10.8 | 812 | 1015 | 0.04 | 3.3 | O 95% |
| 604.5 | A | 0.914 | 15.2 | 148 | 700 | 0.45 | 2.3 | O 90% |
| 617.3 | A | 2.24 | 5.68 | 141 | 362 | 0.14 | 1.1 | O 94% |
| 620.8 | A | 16.0 | 8.23 | 779 | 867 | 0.03 | 2.7 | O 88% |
| 630.1 | A | 11.0 | 18.4 | 623 | 744 | 0.10 | 2.3 | O 92% |
| 645.0 | A | 3.55 | 3.64 | 185 | 186 | 0.06 | 0.6 | O 93% |
| 656.4 | A | 3.09 | 7.18 | 189 | 154 | 0.13 | 0.4 | O 87% |

The Raman tensors are static ones, which hold for a laser well below the crystal's electronic transitions. On its k-mesh, r²SCAN+rVV10 gives a gap of 0.69 eV and a smallest direct gap of 0.74 eV. The r²SCAN run for the field gives a gap of 0.70 eV on its own mesh. HSE06 gives 1.18 eV, on the mesh of its run in a field. The laser's 2.33 eV is above every gap calculated here, so the crystal is likely to absorb the light and scatter it resonantly.

These gaps are only a guide to where absorption starts, since semilocal functionals tend to make gaps too small, a k-mesh can miss the band edges, and excitons are left out. The modes' frequencies and symmetries don't depend on the laser, but the strengths are those of scattering far from resonance, and a spectrum measured with this laser may have different ones.

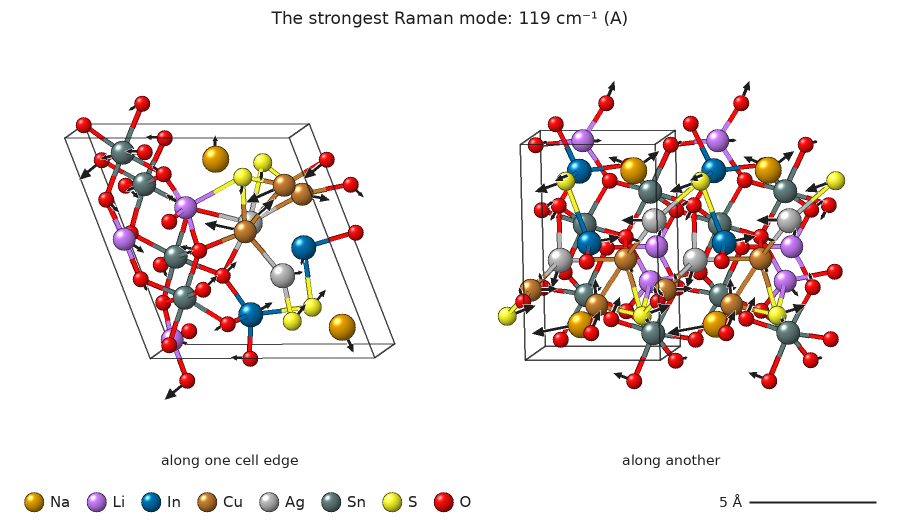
The strongest Raman mode of polymorph F1 of Na2Li3In2Cu3Ag2Sn4S2O12, at 119 cm⁻¹ (A). Its kinetic energy and motion: Cu 34%, Ag 21%, In 16%. The arrows give the atoms' displacements, much enlarged and seen along two edges of the cell. Those under 15% of the largest are left out.

With each line a Lorentzian of 6 cm⁻¹, an assumed width, the spectrum's peaks are as follows, in % of the tallest.

| cm⁻¹ | Height |
| --- | --- |
| 38 | 8.3 |
| 56 | 23.8 |
| 80 | 74.9 |
| 91 | 17.1 |
| 97 | 24.9 |
| 109 | 25.2 |
| 119 | 100.0 |
| 134 | 43.4 |
| 142 | 27.5 |
| 152 | 38.9 |
| 164 | 8.1 |
| 185 | 47.6 |
| 191 | 49.1 |
| 206 | 7.6 |
| 224 | 6.1 |
| 236 | 2.6 |
| 246 | 6.6 |
| 259 | 4.6 |
| 269 | 3.5 |
| 274 | 3.7 |
| 282 | 5.1 |
| 291 | 1.9 |
| 301 | 2.2 |
| 308 | 3.9 |
| 326 | 2.3 |
| 335 | 1.4 |
| 344 | 3.4 |
| 357 | 1.1 |
| 378 | 1.0 |
| 383 | 1.7 |
| 408 | 0.6 |
| 425 | 2.6 |
| 436 | 1.8 |
| 449 | 1.4 |
| 465 | 1.2 |
| 471 | 1.5 |
| 478 | 1.2 |
| 506 | 4.9 |
| 528 | 2.0 |
| 539 | 1.6 |
| 560 | 2.4 |
| 564 | 3.4 |
| 572 | 3.0 |
| 598 | 3.6 |
| 604 | 2.9 |
| 620 | 3.4 |
| 630 | 2.5 |
| 645 | 0.7 |
| 656 | 0.5 |

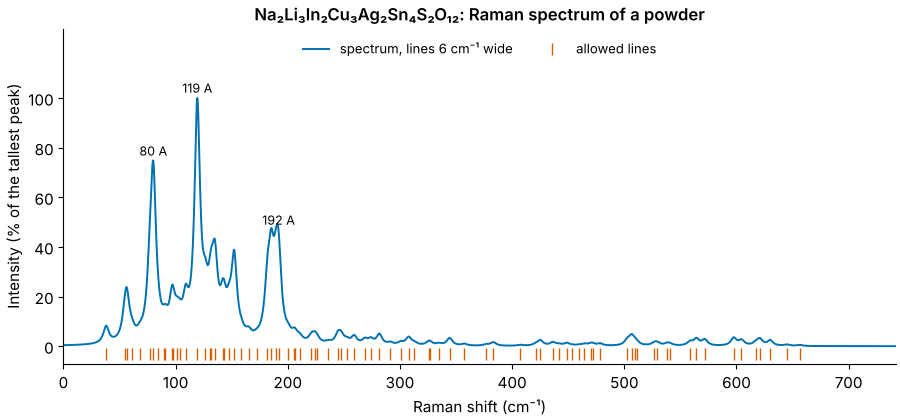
The Stokes Raman spectrum of a powder of polymorph F1 of Na2Li3In2Cu3Ag2Sn4S2O12, for a laser at 532 nm and 300 K, with resonance left out, with an assumed width of 6 cm⁻¹. The ticks mark every real line that symmetry allows.

## Error bars

Strong modes were repeated from a mesh of 7×5×4, which returned:

| cm⁻¹ | Symmetry | Q | At +Q | At −Q |
| --- | --- | --- | --- | --- |
| 119.3 | A | 0.5591 | 8.932226 4.780631 5.189384 -0.057468 -0.199601 -0.129548 | 9.427313 4.796567 5.230971 -0.051381 -0.224949 -0.139203 |
| 300.7 | A | 0.2171 | 9.168639 4.788368 5.205304 -0.042593 -0.221453 -0.133466 | 9.170681 4.788852 5.215521 -0.066974 -0.201280 -0.135482 |

Of its k-points, the first of these modes' main run printed:

```
solved inside a basis spanned on kpoints, on 8×6×6 k-points, which do not settle them: ε∞ is read to err by 2.2e-1, Z* by 1.6e-1 e
```

Of its k-points, its repeat printed:

```
solved inside a basis spanned on kpoints, on 12×8×8 k-points, taken by the longest dipole's decay: ε∞ is read to err by 5.2e-2, Z* by 1.2e-1 e
```

For the mode at 119 cm⁻¹ (A), the tensor above, which is averaged over the symmetry, has a summed square of 207.4 Å⁴/amu. Times (8πQ/V)², with V = 422.32 Å³, that is 0.2295 for the change in ε∞. The repeat gives 0.2486, which differs by 9%, rounded up. For the mode at 301 cm⁻¹ (A), the tensor above, which is averaged over the symmetry, has a summed square of 12.73 Å⁴/amu. Times (8πQ/V)², with V = 422.32 Å³, that is 0.002125 for the change in ε∞. The repeat gives 0.00212, which differs by 1%, rounded up. So the strengths aren't converged with the k-points, and may be off by more than this. The order of the strongest lines isn't certain.

The error bars are numerical, and rounded up. They leave out the functional's own error, which is usually the larger, and all effects of temperature.

```
Our DFT code, r²SCAN, the Raman tensors by third-order perturbation theory: 30 atoms (P1 at rest), 5×3×3 k-points, 500 eV, 11.4 min on one NVIDIA GB200 GPU
Our DFT code, r²SCAN, ε∞ of a frozen mode: 30 atoms (P1 at rest), 5×3×3 k-points, 500 eV, 139 s (median of 174 runs) on one NVIDIA GB200 GPU
Our DFT code, r²SCAN, ε∞ of a frozen mode, from a finer mesh: 30 atoms (P1 at rest), 7×5×4 k-points, 500 eV, 7.8 min (median of 4 runs) on one NVIDIA GB200 GPU
```

## Limits

The polarisability is the static one. Widths are assumed, and overtones and longitudinal lines are left out.

Further known sources of error: the mesh of k-points or wave vectors.
